# The electronic structure of Mg5Sb4S2O9, state by state (part 1 of 2)

The nominal charges in Mg5Sb4S2O9 are Mg +2, Sb +3, S -2 and O -2. A search with a learned interatomic potential found its low states, of which a few were chosen to stand for the rest. The states were relaxed in DFT (VASP 6.6.1, r²SCAN+rVV10, PAW, a cutoff of 600 eV, no spin-orbit coupling and no U), keeping their symmetry. They were picked by the potential's energies, as the lowest states of the close polymorphs and of some unlike ones, with samples of the orderings, so some low states are left out. The relaxations used a coarser k-mesh than the final energies and bands. A structure is given by its space group, its conventional cell in Å and degrees, and one atom of each site, with its Wyckoff position and fractional coordinates. Wave vectors and meshes refer to the primitive cell that was calculated, which isn't always the one printed. An atom's neighbours are those within 1.2 times the distance of its nearest, with each distance scaled by the two atoms' covalent radii, and any within the sum of those radii.

F1-1, one ordering of polymorph F1, has 20 atoms in the cell that was calculated.
Its relaxation, from the learned potential's structure, with the volume in Å³/atom, the pressure in GPa, the largest force in eV/Å and the energy in meV/atom above the last step's:
16.793 +1.03 0.707 +1.85
16.458 +1.59 0.712 +2.11
16.672 +0.15 0.079 +0.05
16.685 -0.02 0.021 +0.02
16.661 0.00 0.010 0.00
16.505 +0.16 0.062 +0.19
16.626 +0.06 0.013 0.00
Relaxed:
P1; a 5.225, b 8.102, c 8.848, α 108.3, β 93.3, γ 108.3
Mg 0.893 0.828 0.547
Mg 0.354 0.673 0.641
Mg 0.128 0.224 0.587
Mg 0.510 0.026 0.508
Mg 0.643 0.402 0.455
Sb 0.806 0.529 0.797
Sb 0.031 0.960 0.235
Sb 0.287 0.575 0.228
Sb 0.525 0.094 0.858
S 0.911 0.317 0.235
S 0.387 0.850 0.967
O 0.627 0.921 0.677
O 0.957 0.633 0.627
O 0.806 0.294 0.639
O 0.232 0.053 0.677
O 0.437 0.468 0.676
O 0.168 0.790 0.347
O 0.514 0.604 0.426
O 0.342 0.159 0.394
O 0.826 0.982 0.415
Mg has 5 or 6 S/O at 1.95–2.76 Å; Sb has 3 S/O at 1.96–2.40 Å.
By those neighbours, the Mg polyhedra share corners and edges with one another and form sheets; the Sb polyhedra share corners with one another and form isolated groups. All the bonds between cations and anions together form sheets.

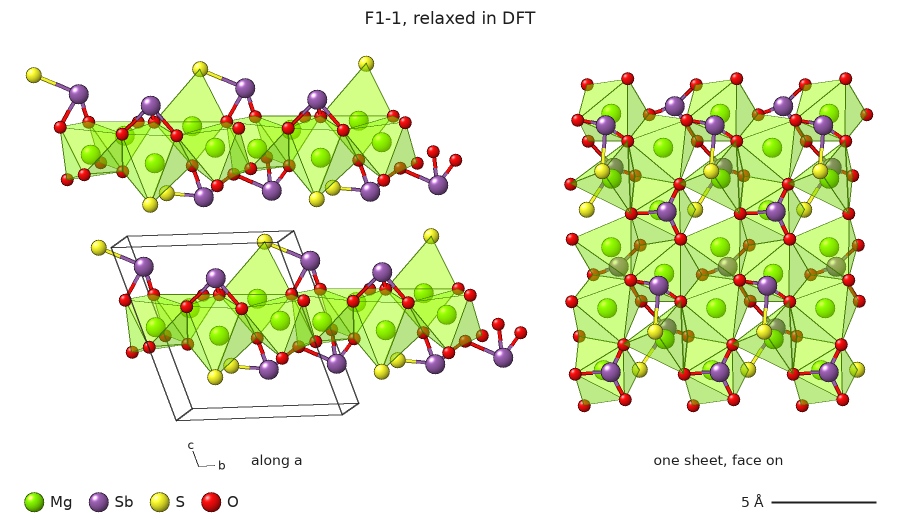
F1-1, relaxed in DFT, seen along a (left) and as one sheet, face on (right), with its conventional cell outlined. Polyhedra are drawn round Mg.

Volume 16.63 Å³/atom. Energy +8.5 meV/atom above DFT's lowest, where the learned potential had +7.1 above its own lowest of these.
On the final k-mesh, 5×3×3, the largest force is 0.008 eV/Å.
The gap is 2.57 eV, and the smallest direct one 2.63 eV.
The valence top lies at X, and is, by the weights at the k-mesh's own edge, 36% O p, 31% S p, 16% Sb s and 12% Sb p. Its inverse masses along x, y and z are 0.84, 0.51 and 0.84 per electron mass.
The conduction bottom lies at U_2, and is, by the weights at the k-mesh's own edge, 41% Sb p, 31% O p, 8% Sb d, 6% S p and 5% O s. Its inverse masses along x, y and z are 0.66, 0.84 and -0.07 per electron mass.
The relaxation and the bands in r²SCAN+rVV10 took 1859 s on 16 CPU cores (AMD EPYC).
In our DFT code, on that code's own k-mesh, r²SCAN without rVV10 gives a gap of 2.66 eV and the hybrid with 23.8% exact exchange 4.07 eV. That share is 1/ε∞, with ε∞ = 4.20 from r²SCAN's linear response for S1, since this one's own ε∞ wasn't calculated. Adding the shift gives 3.98 eV.
The bands nearest the valence top, in eV from it:
Γ: -1.73 -1.66 -1.50 -1.15 -0.92 -0.67 -0.41 -0.21 3.11 3.14 3.43 3.72 4.24 4.28 4.52 5.14
X: -1.92 -1.72 -1.51 -1.31 -0.96 -0.58 -0.42 0.06 2.69 2.86 3.33 3.57 4.19 4.67 5.10 5.32
Y: -1.84 -1.64 -1.42 -1.32 -0.83 -0.60 -0.36 -0.16 2.97 3.14 3.49 3.98 4.10 4.47 4.64 4.75
Z: -1.70 -1.65 -1.34 -1.28 -1.06 -0.71 -0.54 -0.29 2.92 3.22 3.49 3.76 4.17 4.50 4.65 5.38
R_2: -1.99 -1.62 -1.54 -1.35 -1.00 -0.71 -0.40 -0.19 2.64 3.22 3.62 3.87 4.11 4.46 5.13 5.28
T_2: -1.79 -1.59 -1.32 -1.16 -1.03 -0.67 -0.32 -0.30 2.97 3.29 3.51 3.70 4.09 4.34 4.49 5.36
U_2: -1.96 -1.84 -1.62 -1.30 -0.93 -0.60 -0.33 -0.08 2.62 3.21 3.71 3.90 4.07 4.32 5.13 5.24
V_2: -1.96 -1.92 -1.50 -1.30 -0.94 -0.58 -0.27 -0.12 2.69 2.93 3.44 3.69 4.24 4.49 4.83 5.22
0.5 of the way from Γ to X: -1.83 -1.71 -1.49 -1.22 -0.89 -0.57 -0.34 -0.17 2.81 3.13 3.27 3.73 4.08 4.43 4.92 5.13
0.5 of the way from Y to Γ: -1.82 -1.63 -1.47 -1.24 -0.84 -0.63 -0.39 -0.19 3.05 3.12 3.46 3.81 4.21 4.36 4.53 5.04
0.5 of the way from Γ to Z: -1.70 -1.67 -1.47 -1.22 -0.94 -0.67 -0.45 -0.30 3.00 3.19 3.52 3.73 4.14 4.33 4.71 5.13
0.5 of the way from R_2 to Γ: -1.77 -1.73 -1.59 -1.22 -0.87 -0.61 -0.35 -0.18 2.89 3.10 3.53 4.01 4.09 4.33 4.86 4.94
0.5 of the way from Γ to T_2: -1.79 -1.62 -1.46 -1.17 -0.85 -0.67 -0.38 -0.29 3.07 3.24 3.48 3.70 4.02 4.29 4.66 5.15
0.5 of the way from U_2 to Γ: -1.84 -1.74 -1.55 -1.18 -0.89 -0.59 -0.36 -0.25 2.85 3.13 3.58 3.95 4.14 4.33 4.85 4.91
0.5 of the way from Γ to V_2: -1.86 -1.81 -1.47 -1.18 -0.85 -0.60 -0.35 -0.21 2.78 3.22 3.38 3.69 4.06 4.42 4.90 5.08
The density of states per eV and atom, smeared by 0.1 eV, against the energy in eV from the valence top. An orbital's share counts only what lies in the atoms' spheres. Energies with no states are left out. Columns: total, O p, S p, Sb s, Sb p.
-8.0: 0.26 0.05 0.00 0.09 0.00
-7.8: 0.28 0.05 0.00 0.10 0.00
-7.6: 0.05 0.01 0.00 0.02 0.00
-5.8: 0.04 0.02 0.00 0.00 0.00
-5.6: 0.39 0.19 0.00 0.00 0.04
-5.4: 0.67 0.32 0.00 0.01 0.07
-5.2: 0.69 0.33 0.00 0.01 0.07
-5.0: 0.59 0.28 0.00 0.01 0.06
-4.8: 0.51 0.24 0.01 0.01 0.05
-4.6: 0.44 0.20 0.01 0.01 0.04
-4.4: 0.55 0.26 0.01 0.01 0.05
-4.2: 0.78 0.37 0.01 0.01 0.07
-4.0: 0.61 0.30 0.01 0.01 0.06
-3.8: 0.60 0.30 0.01 0.01 0.05
-3.6: 0.62 0.33 0.01 0.01 0.04
-3.4: 0.68 0.38 0.01 0.01 0.04
-3.2: 0.66 0.37 0.01 0.01 0.04
-3.0: 0.61 0.36 0.01 0.01 0.03
-2.8: 0.75 0.46 0.01 0.00 0.03
-2.6: 0.87 0.54 0.01 0.01 0.03
-2.4: 0.83 0.51 0.01 0.01 0.03
-2.2: 0.88 0.56 0.01 0.01 0.02
-2.0: 0.87 0.56 0.01 0.01 0.02
-1.8: 0.63 0.37 0.02 0.01 0.03
-1.6: 0.47 0.22 0.03 0.01 0.02
-1.4: 0.42 0.12 0.05 0.01 0.02
-1.2: 0.36 0.08 0.06 0.01 0.02
-1.0: 0.34 0.07 0.04 0.01 0.03
-0.8: 0.23 0.05 0.04 0.01 0.02
-0.6: 0.40 0.06 0.07 0.01 0.01
-0.4: 0.47 0.08 0.08 0.03 0.03
-0.2: 0.45 0.08 0.07 0.03 0.03
0.0: 0.10 0.02 0.02 0.01 0.01
2.6: 0.10 0.01 0.00 0.00 0.02
2.8: 0.29 0.04 0.01 0.00 0.06
3.0: 0.30 0.04 0.01 0.01 0.07
3.2: 0.37 0.04 0.01 0.01 0.08
3.4: 0.25 0.03 0.01 0.01 0.06
3.6: 0.31 0.04 0.01 0.01 0.08
3.8: 0.25 0.03 0.01 0.00 0.07
4.0: 0.23 0.03 0.01 0.00 0.06
4.2: 0.40 0.05 0.01 0.01 0.10
4.4: 0.35 0.04 0.01 0.01 0.09
4.6: 0.24 0.03 0.01 0.01 0.06
4.8: 0.27 0.03 0.01 0.01 0.08
5.0: 0.25 0.02 0.01 0.01 0.07
5.2: 0.30 0.03 0.01 0.01 0.08
5.4: 0.24 0.03 0.01 0.01 0.06
5.6: 0.21 0.02 0.01 0.01 0.05
5.8: 0.21 0.02 0.01 0.01 0.05
6.0: 0.32 0.03 0.01 0.02 0.07
6.2: 0.28 0.03 0.01 0.01 0.06
6.4: 0.17 0.02 0.00 0.01 0.03
6.6: 0.29 0.03 0.01 0.01 0.06
6.8: 0.21 0.02 0.00 0.01 0.04
7.0: 0.22 0.02 0.00 0.01 0.03
7.2: 0.29 0.03 0.00 0.01 0.03
7.4: 0.37 0.03 0.00 0.01 0.04
7.6: 0.33 0.03 0.00 0.01 0.04
7.8: 0.32 0.03 0.00 0.01 0.03
8.0: 0.31 0.03 0.00 0.01 0.03
8.2: 0.39 0.04 0.01 0.01 0.03
8.4: 0.45 0.04 0.01 0.01 0.04
8.6: 0.45 0.04 0.01 0.01 0.03
8.8: 0.42 0.04 0.01 0.01 0.03
9.0: 0.47 0.04 0.01 0.01 0.03
9.2: 0.43 0.04 0.01 0.01 0.03
9.4: 0.43 0.04 0.01 0.01 0.03
9.6: 0.35 0.03 0.00 0.00 0.02
9.8: 0.39 0.03 0.00 0.00 0.03
10.0: 0.31 0.03 0.00 0.00 0.02

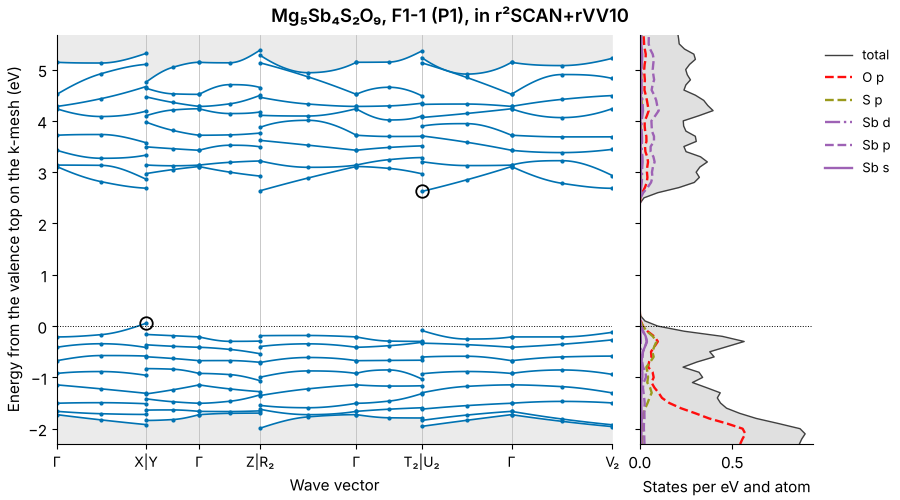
Bands and density of states of F1-1, in its cell of 20 atoms. The gap is 2.57 eV and indirect. The valence top lies at X with most weight on O p, and the conduction bottom at U₂ with most on Sb p. Dots are calculated levels and lines join them in order of energy; only 16 bands round the valence top were kept, and any others lie in the grey areas. Rings mark the band edges.

F1-SQS, a special quasirandom structure of polymorph F1, has 40 atoms in the cell that was calculated.
Its relaxation, from the learned potential's structure, with the volume in Å³/atom, the pressure in GPa, the largest force in eV/Å and the energy in meV/atom above the last step's:
16.250 +1.09 0.679 +1.67
15.927 +1.76 0.658 +2.60
16.255 +0.05 0.055 +0.06
16.226 +0.02 0.046 +0.01
16.234 +0.19 0.010 -0.01
16.410 -0.49 0.265 +0.93
16.262 -0.07 0.029 0.00
Relaxed:
P1; a 8.076, b 9.820, c 9.998, α 65.0, β 87.2, γ 66.2
Mg 0.851 0.762 0.717
Mg 0.665 0.521 0.884
Mg 0.250 0.678 0.805
Mg 0.982 0.032 0.523
Mg 0.465 0.869 0.630
Mg 0.826 0.231 0.205
Mg 0.640 0.969 0.342
Mg 0.228 0.159 0.256
Mg 0.033 0.504 0.010
Mg 0.411 0.418 0.126
Sb 0.636 0.571 0.563
Sb 0.943 0.458 0.312
Sb 0.542 0.759 0.013
Sb 0.071 0.764 0.423
Sb 0.503 0.230 0.961
Sb 0.946 0.943 0.917
Sb 0.443 0.261 0.475
Sb 0.045 0.300 0.856
S 0.313 0.850 0.338
S 0.188 0.998 0.725
S 0.723 0.079 0.665
S 0.822 0.819 0.161
O 0.920 0.527 0.830
O 0.702 0.757 0.539
O 0.068 0.780 0.617
O 0.474 0.635 0.701
O 0.786 0.531 0.119
O 0.629 0.772 0.824
O 0.012 0.737 0.899
O 0.434 0.076 0.449
O 0.794 0.366 0.759
O 0.872 0.995 0.356
O 0.649 0.312 0.031
O 0.287 0.438 0.934
O 0.035 0.247 0.071
O 0.455 0.139 0.165
O 0.578 0.317 0.311
O 0.168 0.415 0.213
O 0.995 0.224 0.353
O 0.429 0.624 0.991
Mg has 5 or 6 S/O at 1.94–2.80 Å (uncounted ones from 2.47); Sb has 3 or 4 S/O at 1.93–2.72 Å.
By those neighbours, the Mg polyhedra share corners and edges with one another and form sheets; the Sb polyhedra share corners with one another and form isolated groups. All the bonds between cations and anions together form a three-dimensional network.

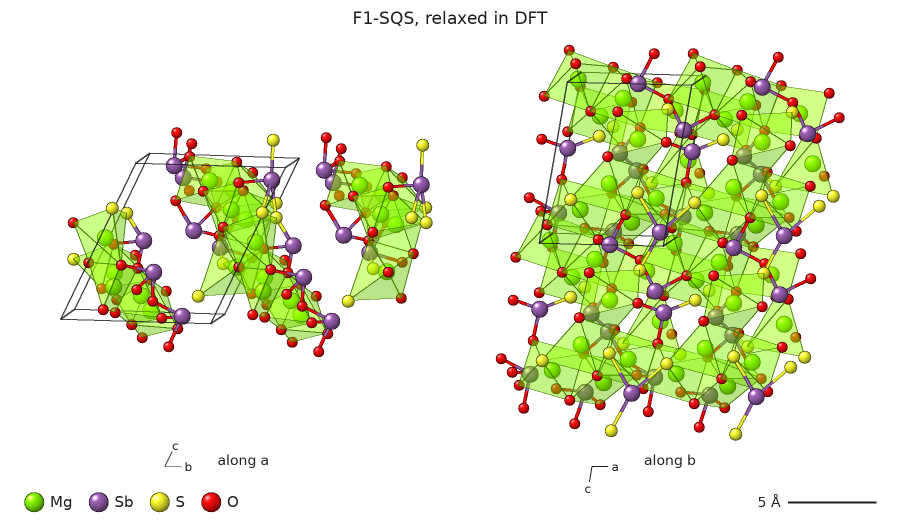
F1-SQS, relaxed in DFT, seen along a (left) and along b (right), with its conventional cell outlined. Polyhedra are drawn round Mg.

Volume 16.26 Å³/atom. Energy +64.4 meV/atom above DFT's lowest, where the learned potential had +69.6 above its own lowest of these.
On the final k-mesh, 3×3×3, the largest force is 0.031 eV/Å.
The gap is 1.93 eV, and direct to within 0.005 eV.
The valence top lies at k = (0.333, 0.000, 0.000) in the calculated cell's axes, and is, by the weights at the k-mesh's own edge, 41% S p, 23% O p, 17% Sb s, 12% Sb p and 4% Sb d. Its inverse masses along x, y and z are 0.11, 0.05 and 0.16 per electron mass.
The conduction bottom lies at k = (-0.333, 0.333, 0.000) in the calculated cell's axes, and is, by the weights at the k-mesh's own edge, 59% Sb p, 18% O p, 8% S p, 4% Sb d and 3% Sb s. Its inverse masses along x, y and z are 0.59, 0.19 and 0.37 per electron mass.
The relaxation and the bands in r²SCAN+rVV10 took 5114 s on 16 CPU cores (AMD EPYC).
In our DFT code, on that code's own k-mesh, r²SCAN without rVV10 gives a gap of 1.95 eV and the hybrid with 23.8% exact exchange 3.20 eV. That share is 1/ε∞, with ε∞ = 4.20 from r²SCAN's linear response for S1, since this one's own ε∞ wasn't calculated. Adding the shift gives 3.18 eV.
The density of states per eV and atom, smeared by 0.1 eV, against the energy in eV from the valence top. An orbital's share counts only what lies in the atoms' spheres. Energies with no states are left out. Columns: total, O p, S p, Sb s, Sb p.
-8.0: 0.21 0.04 0.00 0.08 0.00
-7.8: 0.18 0.04 0.00 0.07 0.00
-7.6: 0.03 0.01 0.00 0.01 0.00
-5.8: 0.17 0.07 0.00 0.00 0.02
-5.6: 0.40 0.18 0.00 0.00 0.05
-5.4: 0.67 0.31 0.01 0.00 0.07
-5.2: 0.60 0.28 0.01 0.00 0.06
-5.0: 0.58 0.27 0.01 0.01 0.06
-4.8: 0.57 0.27 0.01 0.01 0.05
-4.6: 0.53 0.25 0.01 0.01 0.05
-4.4: 0.52 0.25 0.01 0.01 0.05
-4.2: 0.63 0.31 0.01 0.01 0.06
-4.0: 0.61 0.30 0.01 0.01 0.06
-3.8: 0.62 0.31 0.01 0.01 0.05
-3.6: 0.58 0.29 0.01 0.01 0.04
-3.4: 0.64 0.34 0.01 0.01 0.04
-3.2: 0.63 0.35 0.01 0.01 0.03
-3.0: 0.66 0.38 0.01 0.01 0.03
-2.8: 0.69 0.41 0.01 0.01 0.03
-2.6: 0.73 0.43 0.01 0.01 0.02
-2.4: 0.89 0.54 0.02 0.01 0.02
-2.2: 0.88 0.53 0.02 0.01 0.03
-2.0: 0.85 0.51 0.02 0.01 0.02
-1.8: 0.70 0.42 0.02 0.01 0.02
-1.6: 0.56 0.29 0.03 0.01 0.02
-1.4: 0.45 0.20 0.03 0.01 0.03
-1.2: 0.44 0.17 0.04 0.01 0.03
-1.0: 0.36 0.10 0.05 0.01 0.02
-0.8: 0.50 0.11 0.08 0.01 0.02
-0.6: 0.45 0.09 0.07 0.02 0.02
-0.4: 0.13 0.02 0.02 0.01 0.01
-0.2: 0.23 0.03 0.04 0.02 0.02
0.0: 0.21 0.02 0.04 0.02 0.01
0.2: 0.02 0.00 0.00 0.00 0.00
1.8: 0.03 0.00 0.00 0.00 0.01
2.0: 0.16 0.02 0.01 0.00 0.05
2.2: 0.05 0.00 0.00 0.00 0.02
2.4: 0.02 0.00 0.00 0.00 0.00
2.6: 0.21 0.03 0.00 0.00 0.05
2.8: 0.27 0.04 0.00 0.01 0.06
3.0: 0.23 0.03 0.00 0.01 0.05
3.2: 0.18 0.02 0.00 0.00 0.04
3.4: 0.24 0.03 0.00 0.01 0.06
3.6: 0.24 0.03 0.00 0.01 0.06
3.8: 0.27 0.03 0.00 0.01 0.07
4.0: 0.27 0.03 0.01 0.00 0.07
4.2: 0.28 0.03 0.01 0.00 0.07
4.4: 0.32 0.03 0.01 0.01 0.09
4.6: 0.35 0.04 0.01 0.01 0.09
4.8: 0.33 0.04 0.01 0.01 0.09
5.0: 0.27 0.03 0.01 0.01 0.07
5.2: 0.25 0.03 0.01 0.01 0.06
5.4: 0.28 0.03 0.01 0.01 0.07
5.6: 0.22 0.02 0.01 0.01 0.05
5.8: 0.20 0.02 0.01 0.01 0.04
6.0: 0.26 0.03 0.01 0.01 0.06
6.2: 0.18 0.02 0.00 0.01 0.04
6.4: 0.24 0.03 0.01 0.01 0.05
6.6: 0.24 0.03 0.00 0.01 0.04
6.8: 0.28 0.04 0.01 0.01 0.04
7.0: 0.28 0.04 0.00 0.01 0.04
7.2: 0.24 0.03 0.00 0.01 0.03
7.4: 0.30 0.03 0.01 0.01 0.03
7.6: 0.29 0.03 0.01 0.01 0.03
7.8: 0.31 0.03 0.01 0.01 0.03
8.0: 0.36 0.03 0.01 0.01 0.03
8.2: 0.39 0.03 0.01 0.01 0.03
8.4: 0.40 0.03 0.01 0.01 0.03
8.6: 0.42 0.04 0.01 0.01 0.03
8.8: 0.38 0.04 0.01 0.01 0.03
9.0: 0.43 0.04 0.01 0.01 0.03
9.2: 0.42 0.04 0.01 0.01 0.03
9.4: 0.42 0.04 0.01 0.01 0.03
9.6: 0.35 0.03 0.01 0.00 0.02
9.8: 0.37 0.03 0.01 0.00 0.02

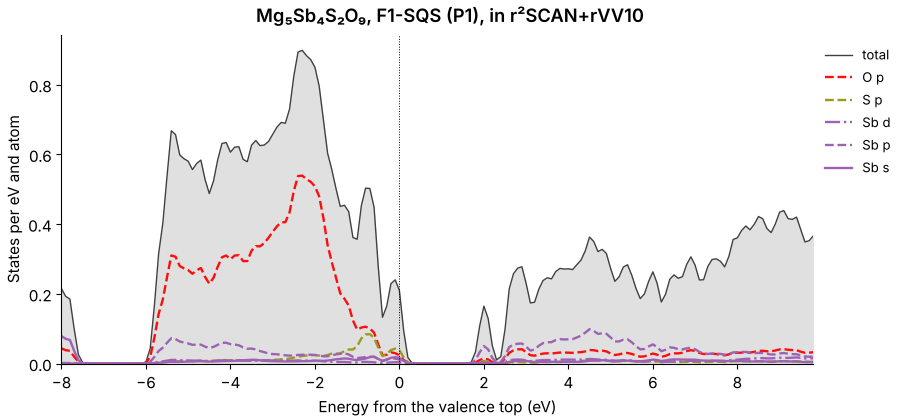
Density of states of F1-SQS, smeared by 0.1 eV. The gap on the k-mesh is 1.93 eV. The valence top has most weight on S p, and the conduction bottom on Sb p. No bands along a path were calculated for this cell of 40 atoms.

F3-1, one ordering of polymorph F3, has 20 atoms in the cell that was calculated.
Its relaxation, from the learned potential's structure, with the volume in Å³/atom, the pressure in GPa, the largest force in eV/Å and the energy in meV/atom above the last step's:
15.563 +1.17 0.687 +1.72
15.875 +0.47 0.695 +2.43
15.540 +0.13 0.047 +0.03
15.521 +0.06 0.012 0.00
Relaxed:
P1; a 5.301, b 7.949, c 8.178, α 71.1, β 88.6, γ 72.8
Mg 0.399 0.739 0.464
Mg 0.753 0.961 0.476
Mg 0.564 0.364 0.414
Mg 0.993 0.500 0.543
Mg 0.182 0.048 0.634
Sb 0.145 0.217 0.202
Sb 0.588 0.234 0.782
Sb 0.524 0.659 0.869
Sb 0.941 0.696 0.178
S 0.098 0.635 0.770
S 0.307 0.916 0.977
O 0.749 0.763 0.368
O 0.106 0.001 0.393
O 0.284 0.269 0.627
O 0.253 0.598 0.348
O 0.486 0.194 0.306
O 0.508 0.845 0.638
O 0.908 0.419 0.302
O 0.643 0.467 0.614
O 0.797 0.118 0.621
Mg has 5 or 6 S/O at 1.94–2.68 Å (uncounted ones from 2.36); Sb has 3 S/O at 1.95–2.49 Å.
By those neighbours, the Mg polyhedra share corners and edges with one another and form sheets; the Sb polyhedra share corners with one another and form isolated groups. All the bonds between cations and anions together form sheets.

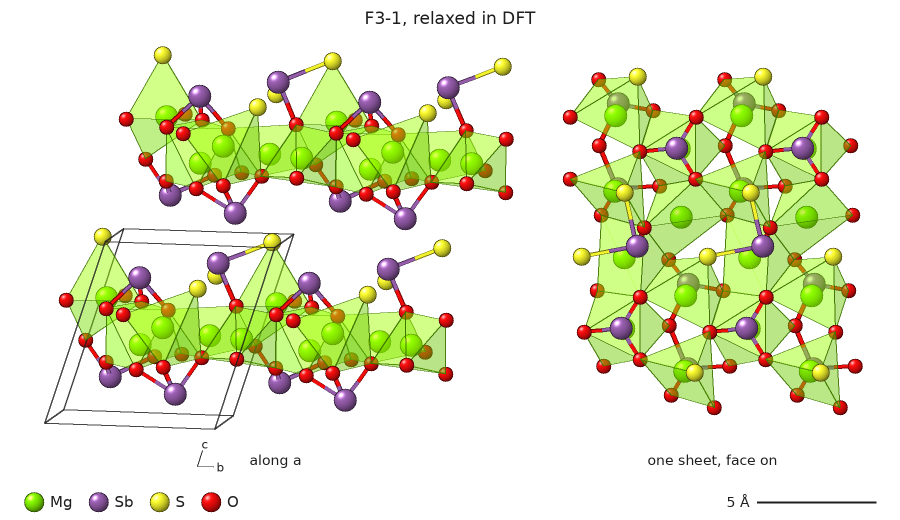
F3-1, relaxed in DFT, seen along a (left) and as one sheet, face on (right), with its conventional cell outlined. Polyhedra are drawn round Mg.

Volume 15.52 Å³/atom. Energy +8.8 meV/atom above DFT's lowest, where the learned potential had +10.0 above its own lowest of these.
On the final k-mesh, 5×3×3, the largest force is 0.013 eV/Å.
The gap is 2.59 eV, and the smallest direct one 2.73 eV.
The valence top lies at R_2, and is, by the weights at the k-mesh's own edge, 36% S p, 29% O p, 18% Sb s and 13% Sb p. Its inverse masses along x, y and z are 0.93, 0.48 and 0.14 per electron mass.
The conduction bottom lies at Z, and is, by the weights at the k-mesh's own edge, 46% Sb p, 27% O p, 8% Sb d, 4% S p and 4% Sb s. Its inverse masses along x, y and z are 0.80, 0.83 and 0.39 per electron mass.
The relaxation and the bands in r²SCAN+rVV10 took 1347 s on 16 CPU cores (AMD EPYC).
In our DFT code, on that code's own k-mesh, r²SCAN without rVV10 gives a gap of 2.68 eV and the hybrid with 23.8% exact exchange 4.02 eV. That share is 1/ε∞, with ε∞ = 4.20 from r²SCAN's linear response for S1, since this one's own ε∞ wasn't calculated. Adding the shift gives 3.93 eV.
The bands nearest the valence top, in eV from it:
Γ: -1.82 -1.74 -1.38 -1.09 -1.07 -0.79 -0.54 -0.40 2.84 3.43 3.57 4.16 4.25 4.50 4.79 4.97
X: -1.89 -1.63 -1.55 -1.46 -0.87 -0.69 -0.18 -0.03 2.81 3.42 3.54 3.83 4.20 4.59 4.81 5.25
Y: -1.80 -1.61 -1.38 -1.17 -1.01 -0.74 -0.64 -0.36 2.76 3.27 3.69 3.86 4.20 4.62 4.73 5.21
Z: -1.81 -1.72 -1.67 -1.20 -1.13 -0.77 -0.58 -0.34 2.64 3.26 3.45 4.12 4.24 4.50 4.74 5.14
R_2: -1.74 -1.51 -1.35 -1.18 -1.07 -0.66 -0.10 0.05 2.83 3.23 3.58 3.97 4.10 4.38 4.56 5.41
T_2: -1.82 -1.76 -1.34 -1.33 -0.94 -0.77 -0.60 -0.35 2.74 3.32 3.62 4.16 4.33 4.61 4.91 5.16
U_2: -1.95 -1.75 -1.58 -1.17 -0.95 -0.71 -0.10 0.02 2.90 3.13 3.33 3.92 3.94 4.57 4.85 5.18
V_2: -1.79 -1.54 -1.39 -1.27 -0.85 -0.67 -0.19 -0.07 2.66 3.15 3.46 3.73 4.13 4.63 5.09 5.37
0.5 of the way from Γ to X: -1.88 -1.69 -1.55 -1.12 -1.02 -0.68 -0.40 -0.24 2.83 3.14 3.61 4.01 4.28 4.60 4.97 5.17
0.5 of the way from Y to Γ: -1.75 -1.70 -1.33 -1.22 -1.03 -0.74 -0.59 -0.38 2.80 3.36 3.61 4.00 4.20 4.60 4.81 5.05
0.5 of the way from Γ to Z: -1.82 -1.75 -1.45 -1.22 -1.12 -0.74 -0.51 -0.44 2.76 3.29 3.69 3.92 4.23 4.54 4.80 5.14
0.5 of the way from R_2 to Γ: -1.80 -1.69 -1.55 -1.13 -0.99 -0.59 -0.47 -0.20 2.82 3.23 3.43 3.99 4.33 4.56 4.88 5.36
0.5 of the way from Γ to T_2: -1.81 -1.72 -1.43 -1.29 -0.98 -0.71 -0.61 -0.38 2.83 3.35 3.82 3.92 4.32 4.43 4.85 5.19
0.5 of the way from U_2 to Γ: -1.90 -1.76 -1.43 -1.17 -0.92 -0.60 -0.45 -0.20 2.76 3.20 3.42 3.93 4.22 4.51 4.90 5.37
0.5 of the way from Γ to V_2: -1.84 -1.58 -1.43 -1.29 -0.85 -0.67 -0.43 -0.24 2.75 3.06 3.58 3.99 4.26 4.58 4.94 5.26
The density of states per eV and atom, smeared by 0.1 eV, against the energy in eV from the valence top. An orbital's share counts only what lies in the atoms' spheres. Energies with no states are left out. Columns: total, O p, S p, Sb s, Sb p.
-8.0: 0.20 0.04 0.00 0.07 0.00
-7.8: 0.14 0.02 0.00 0.05 0.00
-7.6: 0.05 0.01 0.00 0.02 0.00
-5.8: 0.09 0.04 0.00 0.00 0.01
-5.6: 0.47 0.22 0.00 0.00 0.05
-5.4: 0.56 0.26 0.00 0.00 0.06
-5.2: 0.43 0.20 0.00 0.00 0.04
-5.0: 0.59 0.28 0.01 0.00 0.06
-4.8: 0.62 0.28 0.01 0.01 0.06
-4.6: 0.71 0.33 0.01 0.01 0.07
-4.4: 0.66 0.31 0.01 0.01 0.07
-4.2: 0.47 0.23 0.01 0.01 0.04
-4.0: 0.57 0.28 0.01 0.01 0.05
-3.8: 0.64 0.32 0.01 0.01 0.05
-3.6: 0.61 0.32 0.01 0.01 0.04
-3.4: 0.61 0.33 0.01 0.01 0.04
-3.2: 0.59 0.33 0.01 0.01 0.03
-3.0: 0.61 0.35 0.01 0.01 0.03
-2.8: 0.70 0.41 0.01 0.01 0.03
-2.6: 0.79 0.48 0.01 0.01 0.02
-2.4: 0.87 0.53 0.02 0.01 0.02
-2.2: 1.04 0.65 0.02 0.01 0.02
-2.0: 0.84 0.51 0.02 0.01 0.02
-1.8: 0.68 0.38 0.03 0.01 0.03
-1.6: 0.53 0.25 0.03 0.01 0.03
-1.4: 0.44 0.18 0.03 0.02 0.03
-1.2: 0.42 0.15 0.04 0.02 0.02
-1.0: 0.38 0.12 0.05 0.01 0.02
-0.8: 0.34 0.08 0.06 0.01 0.01
-0.6: 0.40 0.07 0.07 0.02 0.02
-0.4: 0.30 0.05 0.05 0.02 0.02
-0.2: 0.37 0.05 0.07 0.02 0.02
0.0: 0.18 0.02 0.03 0.01 0.01
0.2: 0.01 0.00 0.00 0.00 0.00
2.6: 0.09 0.01 0.00 0.00 0.02
2.8: 0.33 0.04 0.01 0.00 0.07
3.0: 0.20 0.03 0.01 0.00 0.05
3.2: 0.31 0.04 0.01 0.01 0.07
3.4: 0.24 0.03 0.01 0.01 0.06
3.6: 0.31 0.04 0.01 0.01 0.07
3.8: 0.25 0.03 0.01 0.01 0.06
4.0: 0.33 0.04 0.01 0.01 0.09
4.2: 0.34 0.04 0.01 0.01 0.09
4.4: 0.30 0.04 0.01 0.01 0.08
4.6: 0.30 0.04 0.01 0.01 0.08
4.8: 0.29 0.03 0.01 0.01 0.08
5.0: 0.23 0.03 0.01 0.01 0.07
5.2: 0.26 0.03 0.01 0.01 0.07
5.4: 0.26 0.03 0.01 0.01 0.08
5.6: 0.31 0.03 0.01 0.01 0.08
5.8: 0.29 0.03 0.01 0.01 0.08
6.0: 0.30 0.03 0.01 0.01 0.08
6.2: 0.15 0.02 0.00 0.01 0.03
6.4: 0.16 0.02 0.00 0.01 0.03
6.6: 0.22 0.03 0.00 0.01 0.04
6.8: 0.28 0.04 0.01 0.02 0.05
7.0: 0.20 0.02 0.00 0.01 0.04
7.2: 0.17 0.02 0.00 0.01 0.02
7.4: 0.24 0.02 0.00 0.01 0.02
7.6: 0.22 0.02 0.00 0.01 0.02
7.8: 0.32 0.03 0.01 0.01 0.02
8.0: 0.21 0.02 0.00 0.00 0.01
8.2: 0.33 0.03 0.01 0.01 0.02
8.4: 0.34 0.03 0.01 0.01 0.02
8.6: 0.43 0.04 0.01 0.01 0.03
8.8: 0.46 0.04 0.01 0.01 0.03
9.0: 0.38 0.04 0.00 0.01 0.03
9.2: 0.52 0.05 0.01 0.01 0.04
9.4: 0.58 0.06 0.01 0.01 0.04
9.6: 0.42 0.04 0.01 0.01 0.03
9.8: 0.47 0.04 0.01 0.01 0.03
10.0: 0.43 0.04 0.01 0.01 0.03
10.2: 0.35 0.03 0.01 0.00 0.02

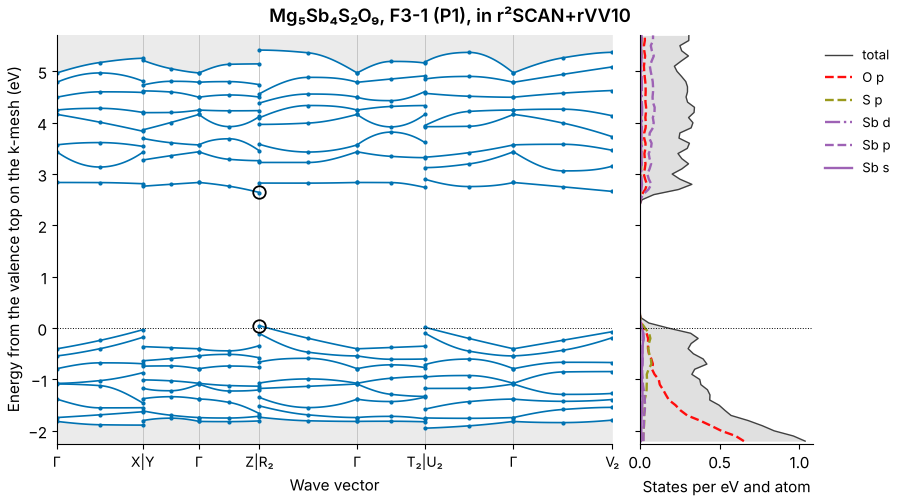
Bands and density of states of F3-1, in its cell of 20 atoms. The gap is 2.59 eV and indirect. The valence top lies at R₂ with most weight on S p, and the conduction bottom at Z with most on Sb p. Dots are calculated levels and lines join them in order of energy; only 16 bands round the valence top were kept, and any others lie in the grey areas. Rings mark the band edges.

F3-2, an ordering of polymorph F3, has 20 atoms in the cell that was calculated.
Its relaxation, from the learned potential's structure, with the volume in Å³/atom, the pressure in GPa, the largest force in eV/Å and the energy in meV/atom above the last step's:
16.647 +1.04 0.703 +1.51
16.320 +1.52 0.721 +2.20
16.601 +0.13 0.038 +0.04
16.651 -0.08 0.021 +0.02
16.630 -0.04 0.005 0.00
16.530 +0.26 0.040 +0.08
16.607 +0.06 0.009 0.00
Relaxed:
P1; a 5.210, b 8.105, c 8.883, α 108.7, β 93.3, γ 108.3
Mg 0.611 0.733 0.518
Mg 0.208 0.929 0.484
Mg 0.461 0.353 0.559
Mg 0.981 0.526 0.428
Mg 0.751 0.079 0.386
Sb 0.816 0.171 0.786
Sb 0.298 0.218 0.222
Sb 0.573 0.657 0.168
Sb 0.099 0.753 0.792
S 0.200 0.446 0.784
S 0.716 0.892 0.052
O 0.289 0.768 0.611
O 0.938 0.976 0.654
O 0.670 0.280 0.341
O 0.772 0.591 0.624
O 0.582 0.157 0.598
O 0.875 0.697 0.343
O 0.477 0.831 0.350
O 0.305 0.456 0.382
O 0.148 0.118 0.392
Mg has 4 to 6 S/O at 1.96–2.53 Å; Sb has 3 S/O at 1.95–2.68 Å.
By those neighbours, the Mg polyhedra share corners and edges with one another and form sheets; the Sb polyhedra share corners with one another and form isolated groups. All the bonds between cations and anions together form sheets.

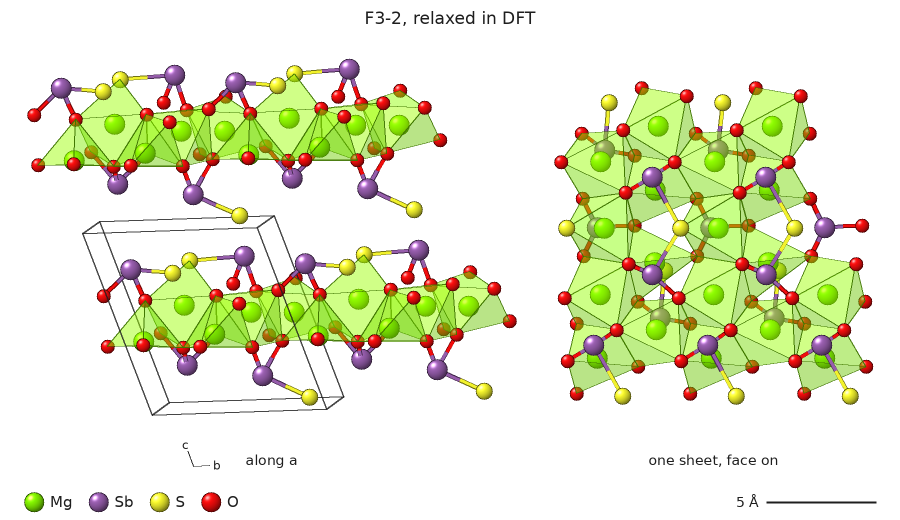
F3-2, relaxed in DFT, seen along a (left) and as one sheet, face on (right), with its conventional cell outlined. Polyhedra are drawn round Mg.

Volume 16.61 Å³/atom. Energy +10.4 meV/atom above DFT's lowest, where the learned potential had +11.3 above its own lowest of these.
On the final k-mesh, 5×3×3, the largest force is 0.008 eV/Å.
The gap is 2.46 eV, and the smallest direct one 2.47 eV.
The valence top lies at X, and is, by the weights at the k-mesh's own edge, 34% O p, 33% S p, 16% Sb s and 11% Sb p. Its inverse masses along x, y and z are 0.79, 0.55 and 0.77 per electron mass.
The conduction bottom lies at V_2, and is, by the weights at the k-mesh's own edge, 49% Sb p, 25% O p, 5% Sb s, 5% S p and 5% Sb d. Its inverse masses along x, y and z are 0.22, 1.21 and 0.07 per electron mass.
The relaxation and the bands in r²SCAN+rVV10 took 1582 s on 16 CPU cores (AMD EPYC).
In our DFT code, on that code's own k-mesh, r²SCAN without rVV10 gives a gap of 2.60 eV and the hybrid with 23.8% exact exchange 3.97 eV. That share is 1/ε∞, with ε∞ = 4.20 from r²SCAN's linear response for S1, since this one's own ε∞ wasn't calculated. Adding the shift gives 3.84 eV.
The bands nearest the valence top, in eV from it:
Γ: -1.75 -1.64 -1.51 -1.34 -1.03 -0.75 -0.47 -0.18 2.99 3.20 3.40 3.73 4.12 4.28 4.53 4.59
X: -1.85 -1.80 -1.69 -1.45 -1.14 -0.64 -0.43 0.06 2.53 2.81 3.37 3.56 4.11 4.31 4.91 5.45
Y: -1.78 -1.61 -1.58 -1.41 -1.00 -0.67 -0.46 -0.15 2.94 3.12 3.47 3.92 4.05 4.42 4.47 4.67
Z: -1.75 -1.64 -1.46 -1.32 -1.10 -0.80 -0.51 -0.43 3.02 3.14 3.27 3.57 4.20 4.37 4.61 5.34
R_2: -1.97 -1.81 -1.56 -1.49 -1.20 -0.76 -0.51 -0.18 2.61 3.09 3.48 3.58 4.05 4.43 5.04 5.47
T_2: -1.67 -1.66 -1.46 -1.20 -1.08 -0.71 -0.49 -0.29 2.97 3.19 3.33 3.71 4.15 4.26 4.39 5.36
U_2: -1.97 -1.86 -1.68 -1.44 -1.20 -0.59 -0.46 -0.08 2.64 3.07 3.47 3.62 4.14 4.31 5.00 5.37
V_2: -1.97 -1.85 -1.64 -1.39 -1.07 -0.65 -0.37 -0.08 2.52 2.88 3.52 3.65 4.01 4.29 4.63 5.34
0.5 of the way from Γ to X: -1.80 -1.75 -1.55 -1.42 -1.05 -0.62 -0.36 -0.16 2.75 2.99 3.28 3.77 4.08 4.27 4.51 5.13
0.5 of the way from Y to Γ: -1.76 -1.61 -1.53 -1.41 -1.01 -0.68 -0.47 -0.17 2.97 3.16 3.43 3.81 4.10 4.34 4.52 4.57
0.5 of the way from Γ to Z: -1.78 -1.65 -1.49 -1.37 -1.03 -0.75 -0.50 -0.32 3.00 3.15 3.45 3.59 4.05 4.34 4.65 4.91
0.5 of the way from R_2 to Γ: -1.84 -1.76 -1.65 -1.43 -1.03 -0.70 -0.36 -0.19 2.86 3.01 3.38 3.83 4.09 4.27 4.59 5.03
0.5 of the way from Γ to T_2: -1.78 -1.65 -1.51 -1.29 -0.97 -0.73 -0.48 -0.26 3.04 3.16 3.49 3.61 3.96 4.26 4.59 4.90
0.5 of the way from U_2 to Γ: -1.87 -1.72 -1.61 -1.32 -1.06 -0.66 -0.39 -0.28 2.84 3.06 3.46 3.72 4.14 4.30 4.59 4.97
0.5 of the way from Γ to V_2: -1.83 -1.75 -1.54 -1.34 -0.98 -0.67 -0.41 -0.21 2.73 3.08 3.36 3.73 4.02 4.30 4.46 5.07
The density of states per eV and atom, smeared by 0.1 eV, against the energy in eV from the valence top. An orbital's share counts only what lies in the atoms' spheres. Energies with no states are left out. Columns: total, O p, S p, Sb s, Sb p.
-8.0: 0.35 0.07 0.00 0.12 0.00
-7.8: 0.22 0.04 0.00 0.07 0.00
-7.6: 0.01 0.00 0.00 0.00 0.00
-5.6: 0.20 0.09 0.00 0.00 0.02
-5.4: 0.59 0.27 0.00 0.00 0.06
-5.2: 0.77 0.36 0.01 0.01 0.07
-5.0: 0.69 0.32 0.01 0.01 0.07
-4.8: 0.50 0.23 0.01 0.01 0.05
-4.6: 0.52 0.23 0.01 0.01 0.05
-4.4: 0.53 0.24 0.01 0.01 0.05
-4.2: 0.71 0.33 0.01 0.01 0.07
-4.0: 0.62 0.30 0.01 0.01 0.06
-3.8: 0.66 0.33 0.01 0.01 0.06
-3.6: 0.61 0.32 0.01 0.01 0.05
-3.4: 0.62 0.33 0.01 0.01 0.04
-3.2: 0.66 0.37 0.01 0.01 0.04
-3.0: 0.56 0.32 0.01 0.01 0.02
-2.8: 0.74 0.43 0.01 0.01 0.03
-2.6: 0.85 0.52 0.01 0.01 0.03
-2.4: 0.88 0.54 0.02 0.01 0.03
-2.2: 0.91 0.58 0.02 0.01 0.02
-2.0: 0.96 0.62 0.02 0.01 0.02
-1.8: 0.74 0.44 0.03 0.01 0.02
-1.6: 0.66 0.30 0.05 0.01 0.03
-1.4: 0.45 0.16 0.04 0.01 0.03
-1.2: 0.30 0.09 0.03 0.01 0.03
-1.0: 0.26 0.07 0.03 0.01 0.02
-0.8: 0.20 0.03 0.04 0.01 0.01
-0.6: 0.42 0.07 0.07 0.02 0.02
-0.4: 0.44 0.08 0.07 0.03 0.04
-0.2: 0.34 0.06 0.06 0.02 0.02
0.0: 0.11 0.02 0.02 0.01 0.01
2.4: 0.01 0.00 0.00 0.00 0.00
2.6: 0.18 0.02 0.00 0.00 0.04
2.8: 0.28 0.03 0.01 0.00 0.06
3.0: 0.35 0.04 0.01 0.01 0.08
3.2: 0.27 0.03 0.01 0.00 0.06
3.4: 0.35 0.04 0.01 0.01 0.09
3.6: 0.35 0.04 0.01 0.01 0.09
3.8: 0.20 0.02 0.01 0.00 0.05
4.0: 0.21 0.02 0.01 0.00 0.06
4.2: 0.40 0.04 0.01 0.01 0.10
4.4: 0.42 0.05 0.01 0.01 0.11
4.6: 0.32 0.03 0.01 0.01 0.09
4.8: 0.17 0.02 0.01 0.00 0.05
5.0: 0.16 0.02 0.00 0.01 0.04
5.2: 0.15 0.02 0.00 0.01 0.03
5.4: 0.26 0.03 0.01 0.01 0.05
5.6: 0.27 0.03 0.01 0.01 0.06
5.8: 0.31 0.03 0.01 0.01 0.07
6.0: 0.40 0.04 0.02 0.02 0.08
6.2: 0.26 0.03 0.01 0.02 0.06
6.4: 0.22 0.03 0.01 0.01 0.05
6.6: 0.21 0.02 0.01 0.01 0.05
6.8: 0.18 0.02 0.00 0.01 0.03
7.0: 0.21 0.02 0.00 0.01 0.03
7.2: 0.22 0.02 0.00 0.01 0.02
7.4: 0.36 0.03 0.01 0.01 0.03
7.6: 0.33 0.03 0.00 0.01 0.03
7.8: 0.29 0.02 0.00 0.01 0.03
8.0: 0.34 0.03 0.00 0.01 0.03
8.2: 0.46 0.04 0.01 0.01 0.04
8.4: 0.40 0.04 0.01 0.01 0.03
8.6: 0.36 0.03 0.01 0.01 0.03
8.8: 0.45 0.04 0.01 0.01 0.03
9.0: 0.44 0.04 0.01 0.01 0.03
9.2: 0.43 0.04 0.01 0.01 0.03
9.4: 0.36 0.03 0.00 0.01 0.02
9.6: 0.31 0.03 0.00 0.00 0.02
9.8: 0.40 0.03 0.01 0.00 0.02
10.0: 0.34 0.03 0.00 0.00 0.02

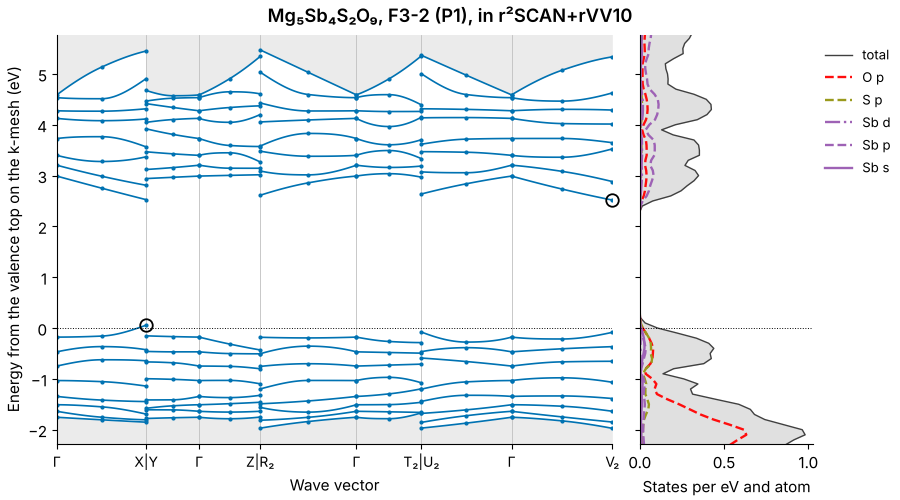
Bands and density of states of F3-2, in its cell of 20 atoms. The gap is 2.46 eV and indirect. The valence top lies at X with most weight on O p, and the conduction bottom at V₂ with most on Sb p. Dots are calculated levels and lines join them in order of energy; only 16 bands round the valence top were kept, and any others lie in the grey areas. Rings mark the band edges.
